# Powder patterns and thermal motion: SrCoCu3O4, polymorph S60

DFT here is VASP in r²SCAN+rVV10.

The nominal charges in SrCoCu3O4 are Sr +2, Co +3, Cu +1 and O -2.

The phonons here are calculated in the learned interatomic potential that was used for the structure search.

A powder pattern is how a laboratory would recognise the phase. The lines' places follow from the cell by Bragg's law, λ = 2d sin θ, and their strengths from the structure factor F = Σ f·exp(−2π² g·U·g)·exp(2πi g·r), summed over the atoms. Here g is the reciprocal vector of length 1/d, r an atom's place, U its tensor of mean square displacements, and f its scattering strength. For X-rays f starts at the atomic number and falls with sin θ/λ, and for neutrons it's a fixed length, which doesn't grow with the atomic number. Both come from standard tables for neutral, natural atoms. The wavelength is set to λ = 1.5406 Å (copper Kα₁) throughout.

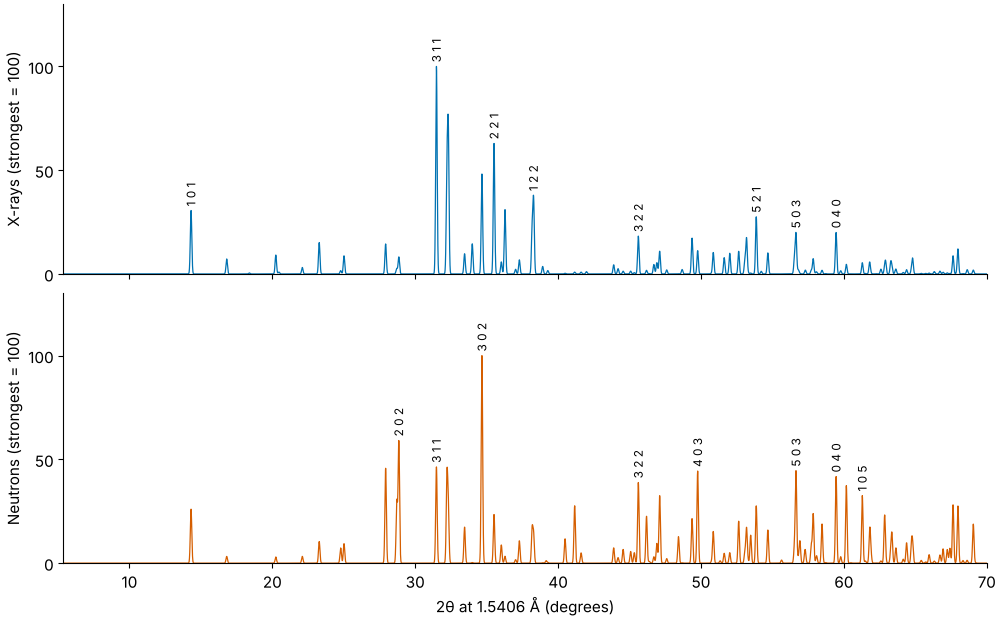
The calculated powder pattern of S60, for X-rays (top) and neutrons (bottom). Lines are given a full width of 0.12°, and some strong peaks are labelled, in the conventional cell of S60, by the reflection that adds the most at their top.

## Polymorph S60

DFT's static cell, in Pnma, has a = 10.554, b = 6.194 and c = 7.601 Å, with α = 90.0°, β = 90.0° and γ = 90.0°. The thermal strain comes from the learned potential's phonons in twelve strained cells. To first order it is the elastic compliance times Σ E·γ/V, where E is a mode's energy with its zero-point part, γ its Grüneisen tensor and V the volume. At 300 K that gives −0.12%, 0.32% and 0.46% along a, b and c. The cell then has a = 10.541, b = 6.213 and c = 7.635 Å, with α = 90.0°, β = 90.0° and γ = 90.0°, which is 0.7% larger in volume. The fractional coordinates are left as DFT's.

### Thermal motion

An atom of mass m has U = Σ E·e·e*/(m·ω²), averaged over the mesh's wave vectors and summed over the branches, where E is a mode's energy with its zero-point part and e the atom's part of its eigenvector. These come from the learned potential's harmonic phonons, on a mesh of 10×8×6. A finite mesh misses a little of the longest waves' motion. At 300 K the distinct sites have the following, in Å², with B = 8π²U for the mean.

| Element and Wyckoff letter | x | y | z | Least U | Middle | Greatest | Mean U | B |
| --- | --- | --- | --- | --- | --- | --- | --- | --- |
| O d | 0.7084 | 0.0430 | 0.4366 | 0.0060 | 0.0114 | 0.0158 | 0.0110 | 0.87 |
| O d | 0.9823 | 0.5406 | 0.7053 | 0.0074 | 0.0113 | 0.0147 | 0.0112 | 0.88 |
| Co c | 0.8903 | 0.7500 | 0.8178 | 0.0051 | 0.0094 | 0.0105 | 0.0083 | 0.66 |
| Cu c | 0.2102 | 0.7500 | 0.0812 | 0.0059 | 0.0135 | 0.0183 | 0.0125 | 0.99 |
| Cu d | 0.0915 | 0.4710 | 0.8810 | 0.0098 | 0.0143 | 0.0157 | 0.0133 | 1.05 |
| Sr c | 0.4002 | 0.2500 | 0.9790 | 0.0073 | 0.0094 | 0.0101 | 0.0089 | 0.70 |

| T (K) | Mean U of O | Mean U of Co | Mean U of Cu | Mean U of Sr |
| --- | --- | --- | --- | --- |
| 0 | 0.0032 | 0.0017 | 0.0024 | 0.0016 |
| 100 | 0.0051 | 0.0033 | 0.0049 | 0.0033 |
| 200 | 0.0080 | 0.0057 | 0.0089 | 0.0061 |
| 300 | 0.0111 | 0.0083 | 0.0130 | 0.0089 |
| 400 | 0.0144 | 0.0110 | 0.0173 | 0.0118 |
| 600 | 0.0211 | 0.0163 | 0.0258 | 0.0176 |
| 900 | 0.0313 | 0.0244 | 0.0386 | 0.0263 |

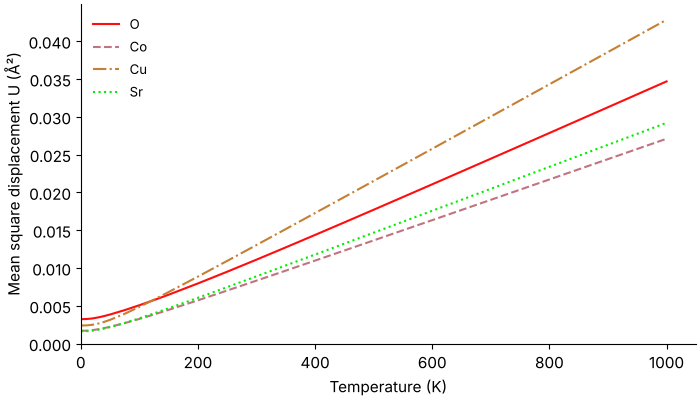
The harmonic mean square displacement along one direction in S60, averaged over directions and over each element's atoms. What remains at 0 K is zero-point motion.

### The strongest X-ray line, worked through

For 3 1 1, d = 2.8392 Å, so 2θ = 31.48° and sin θ/λ = 0.1761 per Å. Each element's sum is over its atoms in the calculated cell of 36, and holds their phases and thermal factors.

| Element | f (electrons) | Sum, real part | Imaginary part |
| --- | --- | --- | --- |
| O | 6.03 | 1.529 | 0.000 |
| Co | 21.94 | −1.421 | 0.000 |
| Cu | 24.41 | −3.473 | 0.000 |
| Sr | 31.02 | −3.692 | 0.000 |

Adding f times each sum gives |F| = 221.3 electrons. The line's strength is |F|² times the number of equivalent reflections, 8, times the Lorentz and polarisation factor (1 + cos²2θ)/(sin²θ·cos θ) = 24.4. Neutrons have the same form without the factor 1 + cos²2θ.

### Lines

From 2θ = 3.1° to 70°, 102 distinct reflections reach 1% of the strongest for X-rays or for neutrons. Reflections that overlap are listed apart.

| h k l | d (Å) | 2θ (°) | Equivalents | X-ray F (electrons) | X-ray strength (strongest = 100) | Neutron F (fm) | Neutron strength (strongest = 100) |
| --- | --- | --- | --- | --- | --- | --- | --- |
| 1 0 1 | 6.1837 | 14.31 | 4 | 76.2 | 30.6 | 23.4 | 26.0 |
| 2 0 0 | 5.2706 | 16.81 | 2 | 61.6 | 7.2 | 13.7 | 3.2 |
| 1 1 1 | 4.3830 | 20.24 | 8 | 41.9 | 9.1 | 7.9 | 3.0 |
| 2 1 0 | 4.0193 | 22.10 | 4 | 38.0 | 3.1 | 12.7 | 3.3 |
| 0 0 2 | 3.8177 | 23.28 | 2 | 125.0 | 15.1 | 33.7 | 10.4 |
| 1 0 2 | 3.5895 | 24.78 | 4 | 30.8 | 1.6 | 21.2 | 7.3 |
| 2 1 1 | 3.5566 | 25.02 | 8 | 51.2 | 8.7 | 17.2 | 9.4 |
| 3 0 1 | 3.1920 | 27.93 | 4 | 104.6 | 14.4 | 59.4 | 45.7 |
| 1 1 2 | 3.1082 | 28.70 | 8 | 23.3 | 1.3 | 7.9 | 1.5 |
| 0 2 0 | 3.1067 | 28.71 | 2 | 44.6 | 1.2 | 67.5 | 27.9 |
| 2 0 2 | 3.0918 | 28.85 | 4 | 81.5 | 8.2 | 69.3 | 58.4 |
| 3 1 1 | 2.8392 | 31.48 | 8 | 221.3 | 100.0 | 47.4 | 46.3 |
| 1 2 1 | 2.7761 | 32.22 | 8 | 155.8 | 47.2 | 45.3 | 40.5 |
| 2 1 2 | 2.7681 | 32.32 | 8 | 185.2 | 66.2 | 36.2 | 25.8 |
| 2 2 0 | 2.6764 | 33.45 | 4 | 104.2 | 9.7 | 43.4 | 17.3 |
| 4 0 0 | 2.6353 | 33.99 | 2 | 183.2 | 14.5 | 8.1 | 0.3 |
| 3 0 2 | 2.5854 | 34.67 | 4 | 241.1 | 48.2 | 107.7 | 100.0 |
| 2 2 1 | 2.5257 | 35.51 | 8 | 200.0 | 62.9 | 37.7 | 23.4 |
| 4 0 1 | 2.4911 | 36.02 | 4 | 87.2 | 5.8 | 33.0 | 8.7 |
| 1 0 3 | 2.4740 | 36.28 | 4 | 203.3 | 31.0 | 20.4 | 3.3 |
| 4 1 0 | 2.4261 | 37.02 | 4 | 55.9 | 2.2 | 14.7 | 1.7 |
| 0 2 2 | 2.4097 | 37.29 | 4 | 98.1 | 6.8 | 37.8 | 10.8 |
| 0 1 3 | 2.3552 | 38.18 | 4 | 176.2 | 20.8 | 47.3 | 16.2 |
| 1 2 2 | 2.3491 | 38.28 | 8 | 161.4 | 34.7 | 30.7 | 13.6 |
| 4 1 1 | 2.3122 | 38.92 | 8 | 53.0 | 3.6 | 3.7 | 0.2 |
| 1 1 3 | 2.2985 | 39.16 | 8 | 3.5 | 0.0 | 9.3 | 1.2 |
| 2 0 3 | 2.2919 | 39.28 | 4 | 51.0 | 1.6 | 6.8 | 0.3 |
| 3 2 1 | 2.2263 | 40.49 | 8 | 16.6 | 0.3 | 30.0 | 11.7 |
| 2 2 2 | 2.1915 | 41.16 | 8 | 27.9 | 0.9 | 46.8 | 27.6 |
| 4 0 2 | 2.1688 | 41.61 | 4 | 39.9 | 0.9 | 28.2 | 4.9 |
| 2 1 3 | 2.1503 | 41.98 | 8 | 32.0 | 1.1 | 1.8 | 0.0 |
| 3 0 3 | 2.0612 | 43.89 | 4 | 94.7 | 4.4 | 36.1 | 7.4 |
| 4 1 2 | 2.0476 | 44.20 | 8 | 51.5 | 2.6 | 15.5 | 2.7 |
| 5 0 1 | 2.0322 | 44.55 | 4 | 53.0 | 1.3 | 34.7 | 6.6 |
| 4 2 0 | 2.0097 | 45.08 | 4 | 54.1 | 1.4 | 32.3 | 5.6 |
| 0 3 1 | 1.9989 | 45.33 | 4 | 36.9 | 0.6 | 30.7 | 5.0 |
| 3 2 2 | 1.9873 | 45.61 | 8 | 142.3 | 18.2 | 60.7 | 38.9 |
| 1 3 1 | 1.9639 | 46.19 | 8 | 44.5 | 1.7 | 46.7 | 22.6 |
| 4 2 1 | 1.9435 | 46.70 | 8 | 73.0 | 4.5 | 17.4 | 3.1 |
| 1 2 3 | 1.9353 | 46.91 | 8 | 79.7 | 5.4 | 30.6 | 9.4 |
| 2 3 0 | 1.9277 | 47.11 | 4 | 161.2 | 10.9 | 80.6 | 32.5 |
| 0 0 4 | 1.9089 | 47.60 | 2 | 97.3 | 1.9 | 29.9 | 2.2 |
| 1 0 4 | 1.8783 | 48.42 | 4 | 14.9 | 0.1 | 51.7 | 12.8 |
| 2 3 1 | 1.8690 | 48.68 | 8 | 52.4 | 2.1 | 4.0 | 0.1 |
| 2 2 3 | 1.8443 | 49.37 | 8 | 149.5 | 16.8 | 47.5 | 20.8 |
| 4 0 3 | 1.8307 | 49.77 | 4 | 174.3 | 11.2 | 98.7 | 44.4 |
| 1 3 2 | 1.7939 | 50.86 | 8 | 121.0 | 10.3 | 40.5 | 14.4 |
| 4 2 2 | 1.7783 | 51.34 | 8 | 3.8 | 0.0 | 11.4 | 1.1 |
| 5 1 2 | 1.7691 | 51.62 | 8 | 107.4 | 7.8 | 23.6 | 4.8 |
| 6 0 0 | 1.7569 | 52.01 | 2 | 240.6 | 9.7 | 48.9 | 5.1 |
| 3 3 1 | 1.7374 | 52.64 | 8 | 129.5 | 10.9 | 49.3 | 20.2 |
| 2 1 4 | 1.7243 | 53.07 | 8 | 97.6 | 6.1 | 25.2 | 5.2 |
| 2 3 2 | 1.7207 | 53.19 | 8 | 163.8 | 17.0 | 45.4 | 16.8 |
| 3 2 3 | 1.7176 | 53.29 | 8 | 30.2 | 0.6 | 11.4 | 1.1 |
| 6 0 1 | 1.7121 | 53.48 | 4 | 37.0 | 0.4 | 57.7 | 13.5 |
| 5 2 1 | 1.7007 | 53.86 | 8 | 211.1 | 27.5 | 58.7 | 27.6 |
| 6 1 0 | 1.6906 | 54.21 | 4 | 64.7 | 1.3 | 4.8 | 0.1 |
| 3 0 4 | 1.6773 | 54.68 | 4 | 184.3 | 10.1 | 64.0 | 16.0 |
| 6 1 1 | 1.6506 | 55.64 | 8 | 3.2 | 0.0 | 14.0 | 1.5 |
| 0 2 4 | 1.6264 | 56.54 | 4 | 162.5 | 7.3 | 45.0 | 7.5 |
| 5 0 3 | 1.6236 | 56.65 | 4 | 263.5 | 19.1 | 108.8 | 43.7 |
| 3 1 4 | 1.6194 | 56.81 | 8 | 60.0 | 2.0 | 18.7 | 2.6 |
| 3 3 2 | 1.6164 | 56.92 | 8 | 21.7 | 0.3 | 38.0 | 10.6 |
| 1 2 4 | 1.6074 | 57.27 | 8 | 23.5 | 0.3 | 23.8 | 4.1 |
| 0 3 3 | 1.6065 | 57.31 | 4 | 77.7 | 1.6 | 28.2 | 2.9 |
| 6 0 2 | 1.5960 | 57.72 | 4 | 81.7 | 1.8 | 49.5 | 8.8 |
| 4 3 1 | 1.5926 | 57.85 | 8 | 118.1 | 7.3 | 57.5 | 23.6 |
| 5 2 2 | 1.5867 | 58.09 | 8 | 40.4 | 0.8 | 22.3 | 3.5 |
| 4 2 3 | 1.5772 | 58.47 | 8 | 58.6 | 1.8 | 51.8 | 18.9 |
| 2 2 4 | 1.5541 | 59.43 | 8 | 91.4 | 4.1 | 21.8 | 3.3 |
| 0 4 0 | 1.5534 | 59.46 | 2 | 364.8 | 16.4 | 150.8 | 38.9 |
| 4 0 4 | 1.5459 | 59.77 | 4 | 26.0 | 0.2 | 28.1 | 2.7 |
| 6 1 2 | 1.5458 | 59.78 | 8 | 53.2 | 1.4 | 8.0 | 0.4 |
| 2 3 3 | 1.5367 | 60.17 | 8 | 98.2 | 4.6 | 74.5 | 37.3 |
| 1 0 5 | 1.5113 | 61.29 | 4 | 153.3 | 5.4 | 99.8 | 32.6 |
| 1 4 1 | 1.5066 | 61.50 | 8 | 22.8 | 0.2 | 12.6 | 1.0 |
| 4 1 4 | 1.5002 | 61.79 | 8 | 90.9 | 3.7 | 29.4 | 5.6 |
| 6 2 1 | 1.4995 | 61.82 | 8 | 70.7 | 2.3 | 42.3 | 11.6 |
| 4 3 2 | 1.4978 | 61.90 | 8 | 22.3 | 0.2 | 23.3 | 3.5 |
| 0 1 5 | 1.4830 | 62.59 | 4 | 102.2 | 2.3 | 18.2 | 1.1 |
| 7 0 1 | 1.4774 | 62.85 | 4 | 112.6 | 2.8 | 84.6 | 22.6 |
| 3 2 4 | 1.4759 | 62.92 | 8 | 111.1 | 5.4 | 16.1 | 1.6 |
| 1 1 5 | 1.4685 | 63.28 | 8 | 112.5 | 5.4 | 29.1 | 5.3 |
| 2 0 5 | 1.4668 | 63.36 | 4 | 117.8 | 3.0 | 65.7 | 13.4 |
| 3 3 3 | 1.4610 | 63.64 | 8 | 72.5 | 2.2 | 34.5 | 7.4 |
| 5 3 1 | 1.4506 | 64.15 | 8 | 41.2 | 0.7 | 17.6 | 1.9 |
| 6 0 3 | 1.4459 | 64.39 | 4 | 99.7 | 2.1 | 56.8 | 9.8 |
| 5 2 3 | 1.4389 | 64.73 | 8 | 45.7 | 0.9 | 32.4 | 6.4 |
| 0 4 2 | 1.4388 | 64.74 | 4 | 86.9 | 1.5 | 32.4 | 3.2 |
| 7 1 1 | 1.4374 | 64.81 | 8 | 129.3 | 6.8 | 36.6 | 8.1 |
| 1 4 2 | 1.4256 | 65.41 | 8 | 26.5 | 0.3 | 14.9 | 1.3 |
| 5 0 4 | 1.4150 | 65.96 | 4 | 45.7 | 0.4 | 37.3 | 4.1 |
| 6 1 3 | 1.4082 | 66.32 | 8 | 54.2 | 1.1 | 13.1 | 1.0 |
| 7 0 2 | 1.4008 | 66.72 | 4 | 78.0 | 1.2 | 36.7 | 3.9 |
| 3 4 1 | 1.3968 | 66.94 | 8 | 46.7 | 0.8 | 34.6 | 6.9 |
| 1 3 4 | 1.3914 | 67.23 | 8 | 36.7 | 0.5 | 33.8 | 6.5 |
| 2 4 2 | 1.3880 | 67.42 | 8 | 25.5 | 0.2 | 35.4 | 7.2 |
| 4 2 4 | 1.3840 | 67.64 | 8 | 153.3 | 8.8 | 70.3 | 28.1 |
| 5 3 2 | 1.3779 | 67.98 | 8 | 180.6 | 12.0 | 69.8 | 27.5 |
| 4 3 3 | 1.3717 | 68.33 | 8 | 21.3 | 0.2 | 15.0 | 1.3 |
| 7 1 2 | 1.3665 | 68.62 | 8 | 55.9 | 1.1 | 15.6 | 1.4 |
| 1 2 5 | 1.3590 | 69.05 | 8 | 72.2 | 1.9 | 58.3 | 18.8 |

## Limits

Texture, absorption, anomalous scattering and diffuse scattering are left out. The neutron pattern is the nuclei's alone, with no magnetic lines. No separate long-range electric term is added to the phonons, so the splitting of longitudinal from transverse optical modes is missing at Γ and rough near it. Fluorescence from Co would raise the background at this wavelength (copper Kα₁).


The expansion behind the warm cell proved to hang on the size of the strains used to find it, so that cell and its lines' angles
  are rough.